# Thermal expansion and heat capacity: CaSm5Po4P3, polymorph S192

The nominal charges in CaSm5Po4P3 are Ca +2, Sm +3, Po -2 and P -3.

The potential here is PET-MAD (pet-mad-s v1.6.0), an open one that learned r²SCAN and covers these elements. It has no spin–orbit coupling, and no bar covers that. Po is given a mass of 208.98, and the heat and damage of radioactive decay are left out.

A harmonic crystal doesn't expand. A real one does because its frequencies change with strain, so that straining it can lower the phonons' free energy at the cost of some elastic energy. Two routes are taken. The first expands to first order about the static structure, which gives every direction. The second finds the least of the free energy over several volumes, which also gives the bulk modulus against temperature, but it keeps the static shape of the cell at each volume. Neither includes the change of frequency that the phonons' own amplitudes bring.

## Polymorph S192

The structure (P1, 26 atoms) was taken from DFT and relaxed again in PET-MAD, since phonons need a structure at rest in the forces that are used. Its volume went from 31.102 to 28.368 Å³ per atom, a change of −8.8%, and the furthest that an atom moved within the cell was 0.175 Å. The conventional cell is then a = 7.211, b = 9.483 and c = 11.154 Å, with α = 89.9°, β = 90.2° and γ = 104.8°.

The force constants come from moving each of the 26 atoms of the primitive cell by ±0.02 Å along three axes, in a supercell of 208 atoms whose shortest repeat is 18.8 Å. On a mesh of 12×8×6 wave vectors, which avoids Γ, the frequencies reach 8.50 THz and average 3.63 THz. The lowest is 0.16 THz, so none is imaginary.

The mesh's modes are spread as follows, per atom of the crystal. Each mode is divided among the elements by their shares of its kinetic energy.

| Frequency (THz) | All | P | Ca | Sm | Po |
| --- | --- | --- | --- | --- | --- |
| 0.00 to 0.28 | 0.0009 | 0.0000 | 0.0000 | 0.0004 | 0.0005 |
| 0.28 to 0.57 | 0.0068 | 0.0003 | 0.0001 | 0.0030 | 0.0034 |
| 0.57 to 0.85 | 0.0258 | 0.0011 | 0.0004 | 0.0108 | 0.0135 |
| 0.85 to 1.13 | 0.1071 | 0.0024 | 0.0008 | 0.0337 | 0.0701 |
| 1.13 to 1.42 | 0.1599 | 0.0033 | 0.0012 | 0.0616 | 0.0938 |
| 1.42 to 1.70 | 0.2073 | 0.0036 | 0.0017 | 0.0814 | 0.1206 |
| 1.70 to 1.98 | 0.1998 | 0.0047 | 0.0019 | 0.0997 | 0.0934 |
| 1.98 to 2.27 | 0.2258 | 0.0063 | 0.0019 | 0.1137 | 0.1039 |
| 2.27 to 2.55 | 0.1886 | 0.0057 | 0.0019 | 0.1091 | 0.0720 |
| 2.55 to 2.83 | 0.2099 | 0.0065 | 0.0027 | 0.1271 | 0.0737 |
| 2.83 to 3.12 | 0.2097 | 0.0075 | 0.0032 | 0.1171 | 0.0818 |
| 3.12 to 3.40 | 0.1866 | 0.0066 | 0.0028 | 0.1063 | 0.0710 |
| 3.40 to 3.68 | 0.1219 | 0.0042 | 0.0052 | 0.0695 | 0.0431 |
| 3.68 to 3.97 | 0.1954 | 0.0046 | 0.0091 | 0.1209 | 0.0607 |
| 3.97 to 4.25 | 0.0700 | 0.0031 | 0.0156 | 0.0366 | 0.0147 |
| 4.25 to 4.54 | 0.0296 | 0.0105 | 0.0120 | 0.0061 | 0.0011 |
| 4.54 to 4.82 | 0.0473 | 0.0126 | 0.0284 | 0.0051 | 0.0011 |
| 4.82 to 5.10 | 0.0366 | 0.0094 | 0.0226 | 0.0032 | 0.0014 |
| 5.10 to 5.39 | 0.0467 | 0.0166 | 0.0264 | 0.0029 | 0.0008 |
| 5.39 to 5.67 | 0.0832 | 0.0505 | 0.0270 | 0.0047 | 0.0009 |
| 5.67 to 5.95 | 0.0642 | 0.0406 | 0.0193 | 0.0039 | 0.0004 |
| 5.95 to 6.24 | 0.0769 | 0.0622 | 0.0092 | 0.0052 | 0.0004 |
| 6.24 to 6.52 | 0.0932 | 0.0766 | 0.0105 | 0.0059 | 0.0003 |
| 6.52 to 6.80 | 0.0562 | 0.0477 | 0.0052 | 0.0032 | 0.0001 |
| 6.80 to 7.09 | 0.0601 | 0.0504 | 0.0061 | 0.0035 | 0.0001 |
| 7.09 to 7.37 | 0.0982 | 0.0849 | 0.0068 | 0.0062 | 0.0002 |
| 7.37 to 7.65 | 0.0840 | 0.0758 | 0.0021 | 0.0061 | 0.0001 |
| 7.65 to 7.94 | 0.0355 | 0.0296 | 0.0040 | 0.0019 | 0.0000 |
| 7.94 to 8.22 | 0.0317 | 0.0280 | 0.0015 | 0.0021 | 0.0000 |
| 8.22 to 8.50 | 0.0411 | 0.0370 | 0.0012 | 0.0029 | 0.0000 |

### Heat capacity and entropy

With x = hν/kT, a mode adds k·x²eˣ/(eˣ − 1)² to the heat capacity, k[x/(eˣ − 1) − ln(1 − e⁻ˣ)] to the entropy, and hν/2 + kT ln(1 − e⁻ˣ) to the free energy. These are averaged over the mesh, and given per atom. The mean square frequency is 17.35 THz², which corresponds to a Debye temperature of (h/k)·√(5⟨ν²⟩/3) = 258 K.

| T (K) | Free energy (meV) | Energy (meV) | Entropy (k) | Cv (k) | Cv (J/(g K)) |
| --- | --- | --- | --- | --- | --- |
| 0 | 22.53 | 22.53 | 0.0000 | 0.0000 | 0.0000 |
| 30 | 22.25 | 23.22 | 0.3749 | 0.7800 | 0.0490 |
| 40 | 21.81 | 24.05 | 0.6499 | 1.1396 | 0.0716 |
| 50 | 21.13 | 25.16 | 0.9374 | 1.4377 | 0.0903 |
| 75 | 18.35 | 28.88 | 1.6295 | 1.9683 | 0.1236 |
| 100 | 14.16 | 33.50 | 2.2439 | 2.2926 | 0.1440 |
| 125 | 8.74 | 38.67 | 2.7789 | 2.4948 | 0.1567 |
| 150 | 2.24 | 44.20 | 3.2461 | 2.6254 | 0.1649 |
| 200 | −13.49 | 55.87 | 4.0243 | 2.7739 | 0.1742 |
| 250 | −32.23 | 68.00 | 4.6523 | 2.8502 | 0.1790 |
| 300 | −53.43 | 80.38 | 5.1762 | 2.8939 | 0.1818 |
| 350 | −76.72 | 92.91 | 5.6245 | 2.9212 | 0.1835 |
| 400 | −101.82 | 105.54 | 6.0158 | 2.9392 | 0.1846 |
| 450 | −128.50 | 118.23 | 6.3627 | 2.9517 | 0.1854 |
| 500 | −156.60 | 130.97 | 6.6742 | 2.9607 | 0.1860 |
| 600 | −216.51 | 156.54 | 7.2152 | 2.9726 | 0.1867 |
| 700 | −280.71 | 182.19 | 7.6740 | 2.9798 | 0.1872 |
| 800 | −348.60 | 207.89 | 8.0722 | 2.9845 | 0.1875 |
| 900 | −419.70 | 233.62 | 8.4239 | 2.9877 | 0.1877 |
| 1000 | −493.68 | 259.38 | 8.7388 | 2.9901 | 0.1878 |

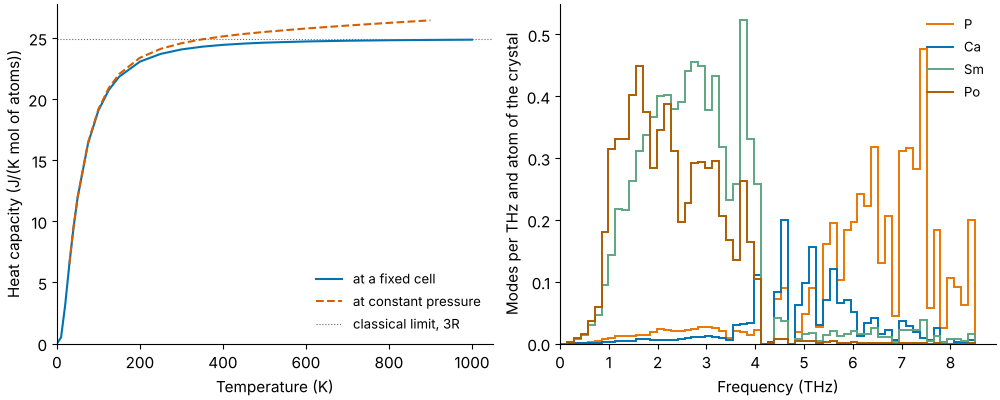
The lattice's heat capacity in S192 (left), and the density of the phonons from which it comes, divided among the elements by their shares of each mode's kinetic energy (right). The curve at constant pressure ends before the strain from warming passes 1.7% in the mean or 3% in one direction.

### Stiffness

The cell was strained by ±0.6% in each of the six Voigt directions, with shears as engineering strains, and its atoms were relaxed each time. x, y and z are the Cartesian axes in which the conventional cell's unit vectors are a = (1.000, 0.000, 0.000), b = (−0.255, −0.967, 0.000), c = (−0.004, −0.001, −1.000). Stresses are in GPa, and positive in tension.

| Strain | xx | yy | zz | yz | xz | xy | Energy (meV/atom) | Largest shift (Å) |
| --- | --- | --- | --- | --- | --- | --- | --- | --- |
| +xx | 0.458 | 0.184 | 0.211 | 0.011 | −0.071 | −0.040 | 0.246 | 0.018 |
| −xx | −0.499 | −0.192 | −0.225 | −0.014 | 0.079 | 0.044 | 0.262 | 0.018 |
| +yy | 0.182 | 0.585 | 0.188 | 0.039 | 0.052 | 0.077 | 0.314 | 0.012 |
| −yy | −0.194 | −0.615 | −0.201 | −0.043 | −0.057 | −0.092 | 0.325 | 0.012 |
| +zz | 0.211 | 0.190 | 0.527 | −0.075 | 0.038 | −0.044 | 0.283 | 0.018 |
| −zz | −0.226 | −0.198 | −0.562 | 0.082 | −0.043 | 0.048 | 0.296 | 0.016 |
| +yz | 0.011 | 0.038 | −0.082 | 0.182 | −0.061 | 0.048 | 0.097 | 0.006 |
| −yz | −0.013 | −0.044 | 0.076 | −0.182 | 0.058 | −0.047 | 0.096 | 0.006 |
| +xz | −0.079 | 0.053 | 0.036 | −0.060 | 0.238 | 0.011 | 0.127 | 0.008 |
| −xz | 0.070 | −0.055 | −0.045 | 0.059 | −0.239 | −0.010 | 0.127 | 0.008 |
| +xy | −0.046 | 0.083 | −0.048 | 0.047 | 0.010 | 0.199 | 0.106 | 0.006 |
| −xy | 0.039 | −0.086 | 0.044 | −0.049 | −0.011 | −0.201 | 0.107 | 0.006 |

Each column of the stiffness is the difference between two such stresses over 0.012. So C₁₁ = (0.458 − (−0.499))/0.012 = 79.7 GPa. Making the matrix symmetric and giving it the relaxed structure's symmetry changes no entry by more than 0.1 GPa.

| C (GPa) | xx | yy | zz | yz | xz | xy |
| --- | --- | --- | --- | --- | --- | --- |
| xx | 79.7 | 31.3 | 36.4 | 2.0 | −12.4 | −7.1 |
| yy | 31.3 | 100.0 | 32.4 | 6.8 | 9.0 | 14.1 |
| zz | 36.4 | 32.4 | 90.7 | −13.1 | 6.7 | −7.6 |
| yz | 2.0 | 6.8 | −13.1 | 30.3 | −9.9 | 8.0 |
| xz | −12.4 | 9.0 | 6.7 | −9.9 | 39.8 | 1.8 |
| xy | −7.1 | 14.1 | −7.6 | 8.0 | 1.8 | 33.3 |

Its least eigenvalue is 19.0 GPa, so it resists every strain. Its inverse is the compliance S, and one over the sum of S's upper left nine entries is the static bulk modulus under even pressure, 51.9 GPa.

### Grüneisen parameters

The force constants were calculated again in each of the twelve strained cells. A mode with eigenvector e and angular frequency ω then has γᵢ = −⟨e|∂D/∂εᵢ|e⟩/(2ω²) = −∂ln ω/∂εᵢ, where D is the dynamical matrix, and its volume parameter is the mean of γ along x, y and z. The optical modes at Γ are these. Modes within 0.005 THz share their mean. No separate long-range electric term is added to the phonons, so the splitting of longitudinal from transverse optical modes is missing at Γ and rough near it.

| Mode | THz | Mostly | γ xx | γ yy | γ zz | γ volume |
| --- | --- | --- | --- | --- | --- | --- |
| 4 | 1.00 | Po 77% | 1.32 | −1.65 | 0.37 | 0.01 |
| 5 | 1.10 | Po 72% | 2.51 | −0.42 | 1.16 | 1.08 |
| 6 | 1.21 | Po 50% | 3.88 | −2.51 | 2.89 | 1.42 |
| 7 | 1.34 | Po 66% | 1.85 | 0.49 | −0.12 | 0.74 |
| 8 | 1.41 | Po 64% | 0.84 | −2.15 | 2.65 | 0.45 |
| 9 | 1.47 | Po 66% | 2.24 | −2.32 | 2.22 | 0.72 |
| 10 | 1.55 | Po 55% | −0.18 | 1.21 | 0.01 | 0.35 |
| 11 | 1.59 | Po 54% | 2.62 | 0.86 | 1.07 | 1.52 |
| 12 | 1.67 | Sm 50% | 1.87 | 0.47 | 0.84 | 1.06 |
| 13 | 1.69 | Po 70% | 1.76 | 0.69 | 1.69 | 1.38 |
| 14 | 1.73 | Po 72% | −0.94 | −0.79 | 2.23 | 0.17 |
| 15 | 1.81 | Po 50% | 0.55 | 0.32 | 2.08 | 0.98 |
| 16 | 1.89 | Sm 65% | 1.70 | 1.75 | 1.47 | 1.64 |
| 17 | 1.93 | Sm 56% | 0.55 | 0.91 | 1.49 | 0.98 |
| 18 | 2.01 | Po 48% | 1.25 | 0.96 | 1.44 | 1.22 |
| 19 | 2.03 | Sm 57% | 1.72 | 0.53 | 1.73 | 1.33 |
| 20 | 2.08 | Sm 48% | 1.83 | 0.70 | 2.34 | 1.62 |
| 21 | 2.10 | Sm 53% | −0.07 | 1.61 | 1.51 | 1.02 |
| 22 | 2.18 | Sm 66% | 0.45 | 0.55 | 1.84 | 0.94 |
| 23 | 2.21 | Po 57% | 1.22 | −0.12 | 0.52 | 0.54 |
| 24 | 2.26 | Sm 51% | 0.71 | 1.57 | 1.56 | 1.28 |
| 25 | 2.32 | Po 64% | 1.41 | 1.12 | 1.29 | 1.27 |
| 26 | 2.33 | Po 52% | 0.48 | 1.23 | 1.35 | 1.02 |
| 27 | 2.44 | Sm 70% | 1.36 | 1.91 | 1.67 | 1.65 |
| 28 | 2.46 | Sm 71% | 1.19 | 2.17 | 1.50 | 1.62 |
| 29 | 2.49 | Sm 57% | 1.03 | 2.55 | 2.04 | 1.87 |
| 30 | 2.58 | Sm 56% | 1.33 | 1.14 | 1.39 | 1.29 |
| 31 | 2.64 | Sm 65% | 1.82 | 1.15 | 1.93 | 1.63 |
| 32 | 2.68 | Sm 52% | 1.20 | 1.55 | 1.65 | 1.46 |
| 33 | 2.77 | Sm 65% | 1.90 | 1.12 | 1.93 | 1.65 |
| 34 | 2.81 | Sm 63% | 0.76 | 3.10 | 1.22 | 1.69 |
| 35 | 2.85 | Sm 56% | 1.48 | 1.12 | 1.96 | 1.52 |
| 36 | 2.89 | Sm 53% | 1.55 | 2.41 | 1.23 | 1.73 |
| 37 | 2.91 | Po 51% | 1.35 | 1.65 | 2.39 | 1.80 |
| 38 | 3.03 | Sm 56% | 1.39 | 1.59 | 0.96 | 1.32 |
| 39 | 3.11 | Sm 52% | 1.88 | 0.84 | 1.82 | 1.52 |
| 40 | 3.12 | Sm 64% | 1.14 | 1.48 | 1.50 | 1.37 |
| 41 | 3.17 | Sm 61% | 1.25 | 2.61 | 1.60 | 1.82 |
| 42 | 3.19 | Sm 52% | 1.19 | 1.08 | 2.74 | 1.67 |
| 43 | 3.24 | Sm 61% | 2.02 | 1.88 | 1.24 | 1.71 |
| 44 | 3.30 | Sm 68% | 1.00 | 2.46 | 1.48 | 1.65 |
| 45 | 3.37 | Sm 58% | 2.22 | 1.82 | 2.07 | 2.04 |
| 46 | 3.49 | Sm 54% | 0.83 | 3.64 | 1.23 | 1.90 |
| 47 | 3.56 | Sm 58% | 2.61 | 2.14 | 1.01 | 1.92 |
| 48 | 3.64 | Sm 52% | 2.30 | 0.92 | 1.83 | 1.69 |
| 49 | 3.70 | Sm 68% | 0.68 | 2.73 | 1.00 | 1.47 |
| 50 | 3.75 | Sm 59% | 1.35 | 1.29 | 1.17 | 1.27 |
| 51 | 3.80 | Sm 65% | 0.97 | 1.80 | 2.99 | 1.92 |
| 52 | 3.82 | Sm 63% | 3.83 | 0.57 | 2.26 | 2.22 |
| 53 | 3.94 | Sm 64% | 1.29 | 0.87 | 1.95 | 1.37 |
| 54 | 3.97 | Sm 64% | 2.39 | 1.22 | 1.11 | 1.57 |
| 55 | 4.05 | Ca 42% | 2.90 | 0.59 | 1.98 | 1.82 |
| 56 | 4.43 | P 42% | 2.19 | −0.44 | 1.55 | 1.10 |
| 57 | 4.55 | Ca 74% | 1.55 | 0.97 | 2.60 | 1.71 |
| 58 | 5.09 | Ca 51% | 1.43 | 0.84 | 2.08 | 1.45 |
| 59 | 5.25 | Ca 64% | 2.33 | 1.03 | 1.49 | 1.62 |
| 60 | 5.37 | P 51% | 0.72 | 3.40 | 0.55 | 1.56 |
| 61 | 5.54 | P 72% | 0.83 | 2.13 | 2.36 | 1.77 |
| 62 | 5.80 | P 70% | 1.15 | 1.50 | 1.75 | 1.47 |
| 63 | 5.85 | P 48% | 1.35 | 1.37 | 1.49 | 1.40 |
| 64 | 6.04 | P 65% | 2.92 | 0.41 | 1.65 | 1.66 |
| 65 | 6.16 | P 85% | 1.86 | 0.26 | 0.62 | 0.92 |
| 66 | 6.33 | P 88% | 0.55 | 0.52 | 1.11 | 0.72 |
| 67 | 6.40 | P 88% | 0.38 | −0.40 | 1.14 | 0.37 |
| 68 | 6.46 | P 81% | 1.75 | 0.71 | 1.22 | 1.22 |
| 69 | 6.77 | P 89% | 3.02 | 0.13 | 1.21 | 1.45 |
| 70 | 7.06 | P 84% | 1.07 | 0.98 | 2.23 | 1.43 |
| 71 | 7.11 | P 87% | 1.68 | 0.57 | 1.87 | 1.38 |
| 72 | 7.17 | P 80% | 0.90 | 1.10 | 2.10 | 1.37 |
| 73 | 7.27 | P 84% | 2.05 | 0.49 | 1.47 | 1.34 |
| 74 | 7.41 | P 93% | 0.43 | 1.88 | 1.25 | 1.19 |
| 75 | 7.44 | P 91% | 0.19 | 1.92 | 0.29 | 0.80 |
| 76 | 7.61 | P 87% | 0.36 | 2.45 | 0.30 | 1.04 |
| 77 | 7.92 | P 86% | 1.13 | 1.15 | 1.16 | 1.15 |
| 78 | 8.44 | P 91% | 0.83 | 0.79 | 0.30 | 0.64 |

Over the whole mesh, with the branches numbered by frequency at each wave vector:

| Branch | Range (THz) | Mean γ | Its standard deviation | Heat capacity at 300 K (k) | Mostly |
| --- | --- | --- | --- | --- | --- |
| 1 | 0.16 to 1.03 | 0.69 | 0.53 | 0.999 | Po 58% |
| 2 | 0.23 to 1.10 | 1.04 | 0.64 | 0.998 | Po 62% |
| 3 | 0.35 to 1.20 | 1.19 | 0.65 | 0.998 | Po 63% |
| 4 | 0.88 to 1.26 | 1.03 | 0.62 | 0.997 | Po 63% |
| 5 | 1.06 to 1.31 | 1.13 | 0.56 | 0.997 | Po 61% |
| 6 | 1.15 to 1.35 | 1.38 | 0.50 | 0.997 | Po 58% |
| 7 | 1.18 to 1.42 | 1.10 | 0.58 | 0.996 | Po 59% |
| 8 | 1.30 to 1.47 | 0.79 | 0.55 | 0.996 | Po 59% |
| 9 | 1.38 to 1.52 | 0.89 | 0.50 | 0.995 | Po 59% |
| 10 | 1.46 to 1.59 | 0.92 | 0.50 | 0.995 | Po 60% |
| 11 | 1.50 to 1.65 | 1.11 | 0.50 | 0.995 | Po 58% |
| 12 | 1.53 to 1.68 | 0.91 | 0.39 | 0.994 | Po 57% |
| 13 | 1.58 to 1.72 | 0.95 | 0.38 | 0.994 | Po 57% |
| 14 | 1.64 to 1.77 | 1.08 | 0.37 | 0.994 | Po 56% |
| 15 | 1.69 to 1.81 | 1.08 | 0.33 | 0.993 | Po 53% |
| 16 | 1.76 to 1.89 | 1.28 | 0.30 | 0.993 | Sm 52% |
| 17 | 1.80 to 1.95 | 1.27 | 0.33 | 0.993 | Sm 54% |
| 18 | 1.86 to 2.00 | 1.24 | 0.32 | 0.992 | Sm 54% |
| 19 | 1.93 to 2.06 | 1.14 | 0.27 | 0.992 | Sm 53% |
| 20 | 1.97 to 2.10 | 1.12 | 0.26 | 0.991 | Sm 52% |
| 21 | 2.02 to 2.14 | 1.15 | 0.29 | 0.991 | Sm 51% |
| 22 | 2.07 to 2.19 | 1.24 | 0.26 | 0.990 | Sm 51% |
| 23 | 2.11 to 2.24 | 1.22 | 0.28 | 0.990 | Po 49% |
| 24 | 2.18 to 2.29 | 1.29 | 0.18 | 0.989 | Sm 50% |
| 25 | 2.22 to 2.36 | 1.32 | 0.20 | 0.989 | Sm 50% |
| 26 | 2.27 to 2.39 | 1.33 | 0.19 | 0.988 | Sm 53% |
| 27 | 2.31 to 2.45 | 1.33 | 0.19 | 0.988 | Sm 55% |
| 28 | 2.34 to 2.51 | 1.46 | 0.17 | 0.987 | Sm 61% |
| 29 | 2.45 to 2.58 | 1.54 | 0.17 | 0.987 | Sm 66% |
| 30 | 2.50 to 2.63 | 1.59 | 0.18 | 0.986 | Sm 65% |
| 31 | 2.55 to 2.68 | 1.61 | 0.18 | 0.985 | Sm 62% |
| 32 | 2.62 to 2.74 | 1.57 | 0.18 | 0.985 | Sm 64% |
| 33 | 2.69 to 2.79 | 1.64 | 0.20 | 0.984 | Sm 61% |
| 34 | 2.72 to 2.82 | 1.67 | 0.18 | 0.984 | Sm 58% |
| 35 | 2.78 to 2.87 | 1.67 | 0.16 | 0.983 | Sm 53% |
| 36 | 2.84 to 2.93 | 1.49 | 0.22 | 0.983 | Sm 58% |
| 37 | 2.89 to 2.96 | 1.40 | 0.22 | 0.982 | Sm 59% |
| 38 | 2.94 to 3.04 | 1.54 | 0.18 | 0.981 | Sm 56% |
| 39 | 2.98 to 3.11 | 1.64 | 0.20 | 0.981 | Sm 52% |
| 40 | 3.04 to 3.13 | 1.59 | 0.19 | 0.980 | Sm 55% |
| 41 | 3.07 to 3.19 | 1.65 | 0.19 | 0.979 | Sm 54% |
| 42 | 3.14 to 3.23 | 1.56 | 0.17 | 0.979 | Sm 56% |
| 43 | 3.19 to 3.28 | 1.65 | 0.18 | 0.978 | Sm 58% |
| 44 | 3.24 to 3.37 | 1.71 | 0.11 | 0.977 | Sm 57% |
| 45 | 3.34 to 3.42 | 1.86 | 0.09 | 0.976 | Sm 58% |
| 46 | 3.44 to 3.50 | 1.91 | 0.07 | 0.975 | Sm 55% |
| 47 | 3.50 to 3.60 | 1.88 | 0.07 | 0.974 | Sm 58% |
| 48 | 3.60 to 3.69 | 1.64 | 0.09 | 0.972 | Sm 57% |
| 49 | 3.67 to 3.73 | 1.47 | 0.09 | 0.971 | Sm 64% |
| 50 | 3.72 to 3.78 | 1.57 | 0.15 | 0.971 | Sm 63% |
| 51 | 3.76 to 3.82 | 1.90 | 0.12 | 0.970 | Sm 61% |
| 52 | 3.80 to 3.87 | 2.00 | 0.14 | 0.969 | Sm 61% |
| 53 | 3.88 to 3.96 | 1.54 | 0.09 | 0.968 | Sm 61% |
| 54 | 3.94 to 4.00 | 1.56 | 0.09 | 0.967 | Sm 63% |
| 55 | 4.03 to 4.10 | 1.69 | 0.09 | 0.965 | Sm 44% |
| 56 | 4.39 to 4.57 | 1.17 | 0.10 | 0.958 | Ca 45% |
| 57 | 4.54 to 4.64 | 1.52 | 0.19 | 0.956 | Ca 60% |
| 58 | 4.86 to 5.11 | 1.83 | 0.20 | 0.948 | Ca 61% |
| 59 | 5.18 to 5.25 | 1.34 | 0.15 | 0.944 | Ca 59% |
| 60 | 5.36 to 5.52 | 1.64 | 0.06 | 0.939 | P 62% |
| 61 | 5.51 to 5.59 | 1.76 | 0.05 | 0.937 | P 64% |
| 62 | 5.61 to 5.81 | 1.48 | 0.05 | 0.933 | P 51% |
| 63 | 5.80 to 5.89 | 1.33 | 0.05 | 0.930 | P 68% |
| 64 | 6.04 to 6.09 | 1.66 | 0.07 | 0.925 | P 73% |
| 65 | 6.11 to 6.16 | 0.69 | 0.09 | 0.923 | P 89% |
| 66 | 6.26 to 6.38 | 0.81 | 0.10 | 0.919 | P 82% |
| 67 | 6.38 to 6.47 | 0.93 | 0.22 | 0.917 | P 82% |
| 68 | 6.44 to 6.63 | 0.86 | 0.18 | 0.914 | P 83% |
| 69 | 6.74 to 6.82 | 1.64 | 0.07 | 0.907 | P 86% |
| 70 | 6.92 to 7.05 | 1.49 | 0.09 | 0.902 | P 82% |
| 71 | 7.01 to 7.15 | 1.32 | 0.12 | 0.899 | P 86% |
| 72 | 7.16 to 7.26 | 1.33 | 0.15 | 0.896 | P 87% |
| 73 | 7.23 to 7.34 | 1.26 | 0.09 | 0.894 | P 87% |
| 74 | 7.38 to 7.46 | 1.18 | 0.19 | 0.891 | P 90% |
| 75 | 7.44 to 7.52 | 0.71 | 0.14 | 0.889 | P 91% |
| 76 | 7.61 to 7.76 | 1.19 | 0.14 | 0.883 | P 83% |
| 77 | 7.90 to 8.25 | 0.99 | 0.20 | 0.872 | P 88% |
| 78 | 8.33 to 8.50 | 0.65 | 0.06 | 0.862 | P 90% |

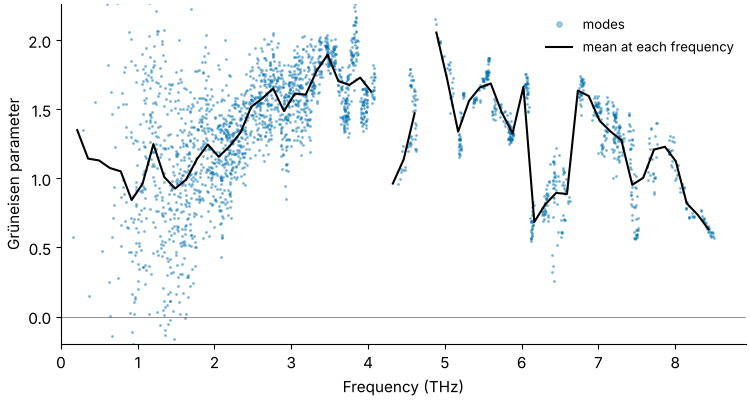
The volume Grüneisen parameters of 2,500 modes of S192 picked at random from the mesh, of which 11 lie outside the plot. A positive one softens as the crystal swells. Modes with a negative one hold 0.5% of the heat capacity at 300 K.

### Expansion to first order

Warming at a fixed cell builds up a thermal pressure, positive in compression, whose slope with temperature is Σ c·γᵢ/V over the modes, where c is a mode's heat capacity. Letting the cell yield turns that into α = S·Σ c·γ/V. At 300 K, Cv = 2.8939 k per atom and V = 28.368 Å³ per atom, so Cv/V = 1.4085 MPa/K.

| Direction | γ, weighted by heat capacity | Thermal pressure's slope (MPa/K) | α (10⁻⁶/K) |
| --- | --- | --- | --- |
| xx | 1.493 | 2.104 | 21.46 |
| yy | 1.029 | 1.449 | −1.98 |
| zz | 1.521 | 2.142 | 18.19 |
| yz | 0.287 | 0.404 | 26.07 |
| xz | 0.262 | 0.368 | 19.75 |
| xy | −0.003 | −0.005 | 2.13 |

The first three add up to a volume coefficient of 37.7×10⁻⁶/K, and the shears are engineering strains. The tensor's principal values are −8.8, 13.9, 32.6×10⁻⁶/K. Zero-point motion alone swells the static cell by 0.33% in volume. The heat capacity at constant pressure adds T·V·α·C·α, which is 0.0610 k per atom at 300 K.

| T (K) | γ = αBV/Cv | α along a (10⁻⁶/K) | along b | along c | α volume | Volume over the static one (%) | Cp (J/(K mol of atoms)) |
| --- | --- | --- | --- | --- | --- | --- | --- |
| 30 | 1.309 | 8.29 | −3.16 | 5.86 | 9.58 | 0.344 | 6.491 |
| 40 | 1.351 | 10.78 | −2.95 | 8.25 | 14.44 | 0.357 | 9.490 |
| 50 | 1.375 | 12.73 | −2.56 | 10.17 | 18.54 | 0.373 | 11.981 |
| 75 | 1.396 | 16.04 | −1.69 | 13.38 | 25.77 | 0.429 | 16.433 |
| 100 | 1.398 | 17.99 | −1.10 | 15.20 | 30.05 | 0.499 | 19.178 |
| 125 | 1.396 | 19.18 | −0.72 | 16.28 | 32.66 | 0.578 | 20.910 |
| 150 | 1.394 | 19.93 | −0.47 | 16.95 | 34.32 | 0.662 | 22.046 |
| 200 | 1.391 | 20.78 | −0.18 | 17.70 | 36.18 | 0.839 | 23.380 |
| 250 | 1.389 | 21.22 | −0.02 | 18.07 | 37.13 | 1.022 | 24.111 |
| 300 | 1.388 | 21.46 | 0.06 | 18.28 | 37.67 | 1.209 | 24.569 |
| 350 | 1.387 | 21.62 | 0.12 | 18.41 | 38.01 | 1.399 | 24.889 |
| 400 | 1.387 | 21.72 | 0.16 | 18.50 | 38.23 | 1.589 | 25.131 |
| 450 | 1.387 | 21.79 | 0.18 | 18.56 | 38.38 | 1.781 | 25.327 |
| 500 | 1.386 | 21.84 | 0.20 | 18.60 | 38.49 | 1.973 | 25.494 |
| 600 | 1.386 | 21.90 | 0.22 | 18.66 | 38.64 | 2.359 | 25.775 |
| 700 | 1.386 | 21.95 | 0.24 | 18.69 | 38.73 | 2.746 | 26.016 |
| 800 | 1.386 | 21.97 | 0.25 | 18.71 | 38.78 | 3.133 | 26.236 |
| 900 | 1.386 | 21.99 | 0.26 | 18.73 | 38.82 | 3.521 | 26.444 |

Under 30 K the mesh is too coarse for the few modes that count. By 1000 K the strain from warming has passed 1.7% in the mean or 3% in one direction, and a theory of first order gives no value.

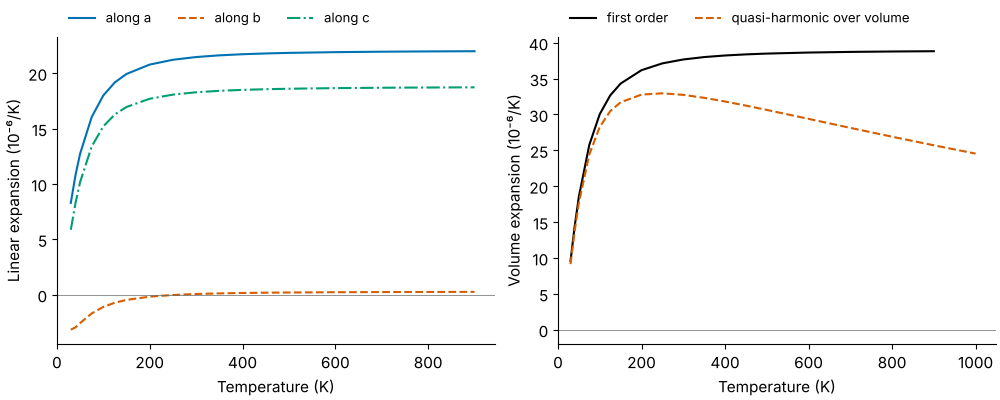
The coefficients of thermal expansion of S192, along the conventional cell's axes to first order (left) and of its volume (right). The first-order curves end before the strain from warming passes 1.7% in the mean or 3% in one direction. The quasi-harmonic curve ends where its least free energy leaves the volumes in the fit, or at 1,000 K.

### The quasi-harmonic approximation over volume

At each of these volumes the cell's shape and the atoms were relaxed in the static potential, and the phonons were calculated again. Energies are in meV per atom, the static one being measured from the static minimum.

| Change (%) | Volume (Å³/atom) | Static energy | Static pressure (GPa) | Lowest mode (THz) | Mean (THz) | Phonons' free energy at 0 K | 300 K | 600 K | 900 K | In the fit |
| --- | --- | --- | --- | --- | --- | --- | --- | --- | --- | --- |
| 0.0 | 28.368 | 0.00 | 0.000 | 0.16 | 3.632 | 22.53 | −53.43 | −216.51 | −419.70 | yes |
| 1.0 | 28.651 | 0.45 | −0.497 | 0.16 | 3.584 | 22.23 | −54.54 | −218.67 | −422.92 | yes |
| 2.0 | 28.935 | 1.74 | −0.957 | 0.16 | 3.541 | 21.97 | −55.52 | −220.59 | −425.79 | yes |
| 3.5 | 29.361 | 5.13 | −1.586 | 0.16 | 3.487 | 21.63 | −56.79 | −223.08 | −429.51 | yes |
| 5.0 | 29.786 | 10.11 | −2.152 | 0.17 | 3.445 | 21.37 | −57.81 | −225.07 | −432.48 | yes |
| 7.0 | 30.354 | 18.95 | −2.836 | 0.18 | 3.395 | 21.06 | −58.88 | −227.16 | −435.60 | yes |
| 9.5 | 31.063 | 33.18 | −3.567 | 0.18 | 3.310 | 20.53 | −61.16 | −231.64 | −442.31 | no |

The scan's 2 volumes below the static one aren't shown, and the fit uses 2 of them.

Modes that are imaginary or under 0.1 THz are left out of the sums, and take their entropy with them. So the fit uses the longest run of volumes round the static one in which a real lowest mode keeps a third of its frequency, the share that is left out changes by under 0.05%, the cell relaxed, and the results lie on smooth curves.

The static energy is fitted by a third-order Birch–Murnaghan curve, which gives the calculated pressures within 0.02 GPa, and the phonons' free energy by a parabola, which misses it at 300 K by at most 0.076 meV per atom. Their sum F is least at the equilibrium volume. There B = V·∂²F/∂V², α = (∂s/∂V)/B with s the entropy, and Cp = Cv + T·V·B·α².

| T (K) | Volume (Å³/atom) | B (GPa) | α volume (10⁻⁶/K) | The same to first order | Cp (J/(K mol of atoms)) |
| --- | --- | --- | --- | --- | --- |
| 0 | 28.4623 | 52.1 | 0.0 | 0.0 | 0.000 |
| 50 | 28.4726 | 52.1 | 17.7 | 18.5 | 12.034 |
| 75 | 28.4879 | 52.2 | 24.4 | 25.8 | 16.468 |
| 100 | 28.5064 | 52.3 | 28.3 | 30.0 | 19.189 |
| 125 | 28.5274 | 52.4 | 30.5 | 32.7 | 20.896 |
| 150 | 28.5498 | 52.5 | 31.7 | 34.3 | 22.007 |
| 200 | 28.5964 | 52.7 | 32.8 | 36.2 | 23.292 |
| 250 | 28.6430 | 53.0 | 33.0 | 37.1 | 23.974 |
| 300 | 28.6902 | 53.3 | 32.7 | 37.7 | 24.381 |
| 350 | 28.7368 | 53.6 | 32.3 | 38.0 | 24.647 |
| 400 | 28.7834 | 54.0 | 31.8 | 38.2 | 24.833 |
| 450 | 28.8287 | 54.3 | 31.2 | 38.4 | 24.971 |
| 500 | 28.8734 | 54.7 | 30.6 | 38.5 | 25.076 |
| 600 | 28.9602 | 55.5 | 29.4 | 38.6 | 25.228 |
| 700 | 29.0432 | 56.4 | 28.1 | 38.7 | 25.331 |
| 800 | 29.1236 | 57.3 | 26.9 | 38.8 | 25.404 |
| 900 | 29.2002 | 58.3 | 25.7 | 38.8 | 25.458 |
| 1000 | 29.2736 | 59.4 | 24.5 | none | 25.497 |

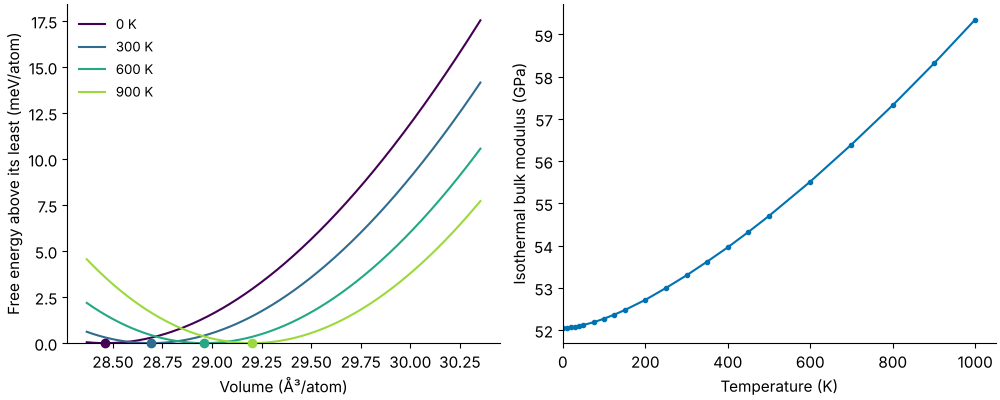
The fitted quasi-harmonic free energy of S192 against volume, each curve measured from its own lowest value, with a dot on each minimum that lies inside the range (left). The bulk modulus is the curvature at the minimum (right). Volumes below the static one aren't shown.

### Error bars

The first-order calculation was repeated with a supercell of 104 atoms, a mesh of 8×6×6 and strains of ±1.0%. Its lowest mode is 0.19 THz. At 300 K the two runs give the following.

| Run | α along a (10⁻⁶/K) | along b | along c | α volume | γ = αBV/Cv | Static B (GPa) | Cp (J/(K mol of atoms)) | Entropy (J/(K mol of atoms)) |
| --- | --- | --- | --- | --- | --- | --- | --- | --- |
| Main | 21.46 | 0.06 | 18.28 | 37.67 | 1.39 | 51.90 | 24.57 | 43.04 |
| Repeated | 18.75 | 1.46 | 16.95 | 35.90 | 1.32 | 51.98 | 24.51 | 43.04 |

The fit over volume was repeated without an outer volume.

| Fit | B (GPa) | α volume (10⁻⁶/K) |
| --- | --- | --- |
| All volumes | 53.30 | 32.74 |
| Without the smallest | 53.60 | 33.37 |
| Without the largest | 53.02 | 32.95 |

The potential was tested against r²SCAN+rVV10 in a cell of 26 atoms of S192, at rest and with every atom moved at random by about 0.06 Å along each axis, one way and then the opposite way. The part of the forces that changes sign is harmonic, and the part that keeps its sign is anharmonic.

| Part | DFT's rms force (eV/Å) | The potential's over DFT's, by least squares | Rms miss |
| --- | --- | --- | --- |
| Harmonic | 0.3859 | 0.54 | 50% |
| Anharmonic | 0.0624 | 0.78 | 68% |

Scaling each set of constants to match DFT gives a further row. The expansion goes as the cubic constants over the square of the harmonic ones, γ as their plain ratio, B as the harmonic ones, and the entropy as −1.5R times their logarithm.

| Value | Source | Arithmetic | Change |
| --- | --- | --- | --- |
| Volume expansion, first order (10⁻⁶/K) | supercell, mesh and strain | 35.90 − 37.67 | −1.77 |
| Volume expansion, first order (10⁻⁶/K) | the two theories | 32.74 − 37.67 | −4.93 |
| Volume expansion, first order (10⁻⁶/K) | the overall force ratio to DFT | 37.67 × (0.54²/0.78 − 1) | −23.59 |
| Volume expansion, quasi-harmonic over volume (10⁻⁶/K) | the two theories | 37.67 − 32.74 | 4.93 |
| Volume expansion, quasi-harmonic over volume (10⁻⁶/K) | the fit's range | 33.37 − 32.74 | 0.63 |
| Volume expansion, quasi-harmonic over volume (10⁻⁶/K) | the overall force ratio to DFT | 32.74 × (0.54²/0.78 − 1) | −20.50 |
| Grüneisen parameter, αBV/Cv | supercell, mesh and strain | 1.32 − 1.39 | −0.07 |
| Grüneisen parameter, αBV/Cv | the two theories | −4.93 × 0.0368, which is BV/Cv in 10⁶ K | −0.18 |
| Grüneisen parameter, αBV/Cv | the overall force ratio to DFT | 1.39 × (0.54/0.78 − 1) | −0.43 |
| Cp (J/(K mol of atoms)) | supercell, mesh and strain | 24.51 − 24.57 | −0.06 |
| Cp (J/(K mol of atoms)) | the expansion's bar | 2 × 24.16/55.26 × 0.51, which is Cp − Cv; 55.26 is the sum of the principal expansions without their signs | 0.45 |
| Vibrational entropy (J/(K mol of atoms)) | supercell, mesh and strain | 43.04 − 43.04 | 0.00 |
| Vibrational entropy (J/(K mol of atoms)) | the overall force ratio to DFT | 1.5R × ln 0.54 | −7.68 |
| Static bulk modulus (GPa) | supercell, mesh and strain | 51.98 − 51.90 | 0.08 |
| Static bulk modulus (GPa) | the overall force ratio to DFT | 51.90 × (1/0.54 − 1) | 44.21 |
| Bulk modulus, quasi-harmonic over volume (GPa) | the fit's range | 53.60 − 53.30 | 0.30 |
| Bulk modulus, quasi-harmonic over volume (GPa) | the overall force ratio to DFT | 53.30 × (1/0.54 − 1) | 45.40 |

A value's bar is the root of the sum of the squares of its changes, and at least one in the last place that is printed.

## The polymorph's values

| At 300 K | Value | Error bar | The bar covers |
| --- | --- | --- | --- |
| Volume expansion, first order (10⁻⁶/K) | 37.7 | ±24.2 | supercell, mesh and strain; the two theories; the overall force ratio to DFT |
| Volume expansion, quasi-harmonic over volume (10⁻⁶/K) | 32.7 | ±21.1 | the two theories; the fit's range; the overall force ratio to DFT |
| Grüneisen parameter, αBV/Cv | 1.39 | ±0.47 | supercell, mesh and strain; the two theories; the overall force ratio to DFT |
| Cp (J/(K mol of atoms)) | 24.57 | ±0.45 | supercell, mesh and strain; the expansion's bar |
| Vibrational entropy (J/(K mol of atoms)) | 43.04 | ±7.68 | supercell, mesh and strain; the overall force ratio to DFT |
| Static bulk modulus (GPa) | 51.9 | ±44.2 | supercell, mesh and strain; the overall force ratio to DFT |
| Bulk modulus, quasi-harmonic over volume (GPa) | 53.3 | ±45.4 | the fit's range; the overall force ratio to DFT |
| Cp (J/(g K)) | 0.186 | ±0.003 | supercell, mesh and strain; the expansion's bar |
| Debye temperature of the hot limit, from the mean square frequency (K) | 258 | not calculated | nothing |

The linear expansion of S192 at 300 K, to first order and in 10⁻⁶/K, is:

| Run | Along a | Along b | Along c | Least principal value | Middle | Greatest |
| --- | --- | --- | --- | --- | --- | --- |
| Main | 21.5 | 0.1 | 18.3 | −8.8 | 13.9 | 32.6 |
| Repeated with other settings | 18.7 | 1.5 | 16.9 | −7.2 | 13.4 | 29.6 |

No bar covers anharmonicity beyond the quasi-harmonic level or the functional's error. The test against DFT enters only as overall ratios of the forces in a fixed cell, and strains nothing, so the potential's error can be far over these bars, most of all in the bulk modulus. For these phonons DFT's structure of S192 was relaxed afresh in PET-MAD, which changed it by −8.8% in volume and up to 0.17 Å in an atom's place. The phonons are those of the result, which can differ from the search's structure too. No separate long-range electric term is added to the phonons, so the splitting of longitudinal from transverse optical modes is missing at Γ and rough near it. Values above room temperature assume that the phase survives.


The quasi-harmonic bulk modulus rises on warming here, which is suspect. The scan over volume keeps the shape of least static
  energy at each volume, and not that of least free energy. In another structure, where that was tested by freeing all six
  strains, it had left the expansion above 300 K too low. So the quasi-harmonic values are rough, most of all when hot.